# Raman spectra of a single crystal: CrGaS3O12, polymorph F1

The nominal charges in CrGaS3O12 are Cr +3, Ga +3, S +6 and O -2.

## Ordering F1-1 (R-3)

It stands for 51% of the polymorph at 300 K. Its modes are its own, so what follows isn't averaged with other orderings.

The modes are from r²SCAN+rVV10 with a Hubbard U of 3.38 eV on Cr, and the response to a field from HSE06, in our DFT code. The log of the vibrations tells of the spins and the U.

A single crystal shows a mode's Raman tensor entry by entry. With the laser polarised along i and the analyser along j, a line's area goes as the square of the entry ij, summed over a degenerate mode's partners, times (ν₀ − ν)⁴ (n + 1)/ν, as in a powder. So turning the crystal sorts the lines by symmetry. The tensors are those calculated for the Raman spectrum, in the Cartesian axes of the relaxed cell, and are printed in its log.

The largest area is that of the mode at 479 cm⁻¹ (Ag) in the geometry zz, where the squared entry is 2.7744 Å⁴/amu. With that as 100, at 532 nm and 300 K, the areas are:

| cm⁻¹ | Symmetry | xx | yy | zz | yz | xz | xy |
| --- | --- | --- | --- | --- | --- | --- | --- |
| 81.7 | Eg | 1.1 | 1.1 | 0.0 | 3.1 | 3.1 | 1.1 |
| 124.9 | Eg | 4.6 | 4.6 | 0.0 | 0.4 | 0.4 | 4.6 |
| 129.0 | Ag | 0.0 | 0.0 | 0.7 | 0.0 | 0.0 | 0.0 |
| 150.7 | Ag | 1.4 | 1.4 | 8.1 | 0.0 | 0.0 | 0.0 |
| 162.9 | Eg | 0.4 | 0.4 | 0.0 | 0.9 | 0.9 | 0.4 |
| 180.6 | Eg | 2.0 | 2.0 | 0.0 | 1.4 | 1.4 | 2.0 |
| 185.3 | Ag | 0.1 | 0.1 | 7.8 | 0.0 | 0.0 | 0.0 |
| 203.5 | Ag | 24.7 | 24.7 | 1.4 | 0.0 | 0.0 | 0.0 |
| 204.1 | Eg | 0.6 | 0.6 | 0.0 | 0.3 | 0.3 | 0.6 |
| 239.6 | Ag | 54.6 | 54.6 | 64.7 | 0.0 | 0.0 | 0.0 |
| 265.8 | Ag | 38.5 | 38.5 | 30.0 | 0.0 | 0.0 | 0.0 |
| 277.6 | Eg | 1.4 | 1.4 | 0.0 | 0.2 | 0.2 | 1.4 |
| 318.5 | Eg | 3.0 | 3.0 | 0.0 | 4.1 | 4.1 | 3.0 |
| 324.9 | Ag | 21.4 | 21.4 | 11.7 | 0.0 | 0.0 | 0.0 |
| 351.5 | Ag | 2.3 | 2.3 | 4.3 | 0.0 | 0.0 | 0.0 |
| 353.8 | Eg | 1.3 | 1.3 | 0.0 | 9.3 | 9.3 | 1.3 |
| 454.8 | Eg | 4.5 | 4.5 | 0.0 | 3.7 | 3.7 | 4.5 |
| 464.8 | Ag | 22.4 | 22.4 | 6.7 | 0.0 | 0.0 | 0.0 |
| 479.5 | Ag | 87.3 | 87.3 | 100.0 | 0.0 | 0.0 | 0.0 |
| 495.2 | Eg | 0.5 | 0.5 | 0.0 | 0.4 | 0.4 | 0.5 |
| 593.3 | Eg | 11.0 | 11.0 | 0.0 | 1.9 | 1.9 | 11.0 |
| 605.9 | Ag | 3.5 | 3.5 | 21.5 | 0.0 | 0.0 | 0.0 |
| 629.2 | Ag | 0.9 | 0.9 | 13.3 | 0.0 | 0.0 | 0.0 |
| 629.7 | Eg | 4.8 | 4.8 | 0.0 | 2.3 | 2.3 | 4.8 |
| 667.2 | Eg | 1.4 | 1.4 | 0.0 | 1.0 | 1.0 | 1.4 |
| 688.1 | Ag | 0.9 | 0.9 | 1.8 | 0.0 | 0.0 | 0.0 |
| 1059.7 | Eg | 0.8 | 0.8 | 0.0 | 4.9 | 4.9 | 0.8 |
| 1074.7 | Ag | 37.7 | 37.7 | 54.9 | 0.0 | 0.0 | 0.0 |
| 1094.7 | Eg | 8.7 | 8.7 | 0.0 | 53.6 | 53.6 | 8.7 |
| 1109.9 | Ag | 64.4 | 64.4 | 16.8 | 0.0 | 0.0 | 0.0 |
| 1123.0 | Eg | 54.0 | 54.0 | 0.0 | 34.1 | 34.1 | 54.0 |
| 1160.6 | Eg | 22.5 | 22.5 | 0.0 | 47.8 | 47.8 | 22.5 |
| 1174.2 | Ag | 10.9 | 10.9 | 8.9 | 0.0 | 0.0 | 0.0 |
| 1275.4 | Ag | 10.8 | 10.8 | 43.6 | 0.0 | 0.0 | 0.0 |

The Raman tensors are static ones, which hold for a laser well below the crystal's electronic transitions. The laser's 2.33 eV is 1.81 eV below the smallest calculated gap. A band gap doesn't give the energies of any transitions within the d shell of Cr, which can lie below it. One near the laser's energy could change the lines' strengths.

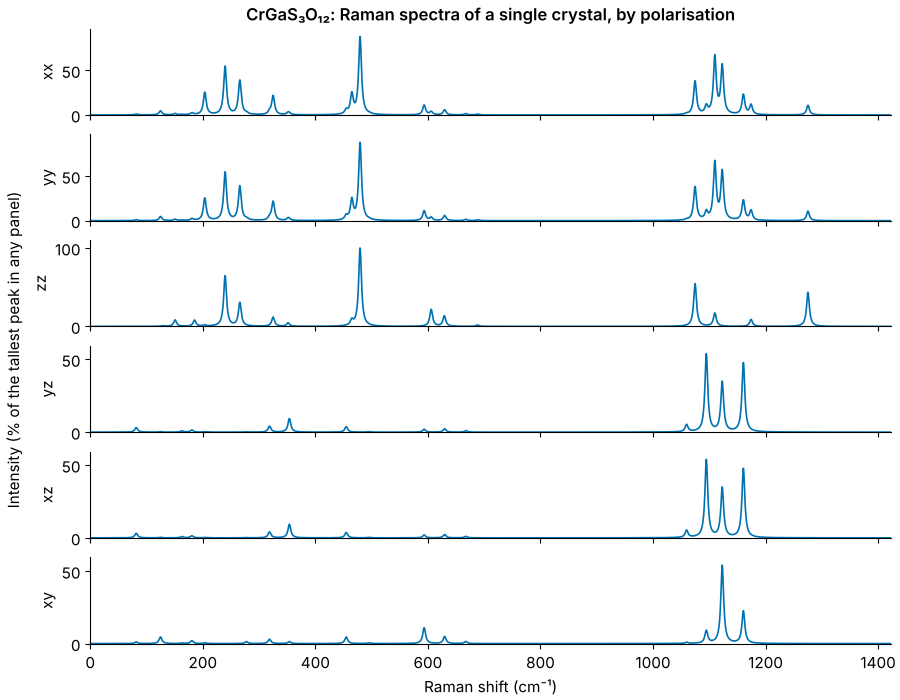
The Raman spectra of a single crystal of ordering F1-1 (R-3) at 532 nm and 300 K, with resonance left out. Each panel's two letters are the Cartesian axes along which the incoming and the scattered light are polarised, and each has its own scale. Lines are drawn 6 cm⁻¹ wide.

## Ordering F1-3 (R3)

It stands for 45% of the polymorph at 300 K. Its modes are its own, so what follows isn't averaged with other orderings.

The modes are from r²SCAN+rVV10 with a Hubbard U of 3.38 eV on Cr, and the response to a field from HSE06, in our DFT code. The log of the vibrations tells of the spins and the U.

A single crystal shows a mode's Raman tensor entry by entry. With the laser polarised along i and the analyser along j, a line's area goes as the square of the entry ij, summed over a degenerate mode's partners, times (ν₀ − ν)⁴ (n + 1)/ν, as in a powder. So turning the crystal sorts the lines by symmetry. The tensors are those calculated for the Raman spectrum, in the Cartesian axes of the relaxed cell, and are printed in its log.

The largest area is that of the mode at 476 cm⁻¹ (A) in the geometry zz, where the squared entry is 2.5127 Å⁴/amu. With that as 100, at 532 nm and 300 K, the areas are:

| cm⁻¹ | Symmetry | xx | yy | zz | yz | xz | xy |
| --- | --- | --- | --- | --- | --- | --- | --- |
| 83.8 | E | 1.4 | 1.4 | 0.0 | 2.7 | 2.7 | 1.4 |
| 107.0 | E | 0.4 | 0.4 | 0.0 | 0.2 | 0.2 | 0.4 |
| 121.0 | A | 5.6 | 5.6 | 1.8 | 0.0 | 0.0 | 0.0 |
| 123.3 | E | 1.6 | 1.6 | 0.0 | 0.8 | 0.8 | 1.6 |
| 127.0 | A | 0.8 | 0.8 | 0.1 | 0.0 | 0.0 | 0.0 |
| 156.0 | E | 2.6 | 2.6 | 0.0 | 2.2 | 2.2 | 2.6 |
| 156.8 | A | 0.9 | 0.9 | 0.1 | 0.0 | 0.0 | 0.0 |
| 164.4 | A | 1.0 | 1.0 | 0.7 | 0.0 | 0.0 | 0.0 |
| 167.4 | E | 2.8 | 2.8 | 0.0 | 0.1 | 0.1 | 2.8 |
| 178.8 | E | 0.3 | 0.3 | 0.0 | 0.0 | 0.0 | 0.3 |
| 180.6 | A | 0.5 | 0.5 | 1.0 | 0.0 | 0.0 | 0.0 |
| 190.3 | E | 0.8 | 0.8 | 0.0 | 0.7 | 0.7 | 0.8 |
| 203.4 | E | 1.1 | 1.1 | 0.0 | 1.1 | 1.1 | 1.1 |
| 203.5 | A | 14.7 | 14.7 | 8.2 | 0.0 | 0.0 | 0.0 |
| 215.7 | A | 4.5 | 4.5 | 1.3 | 0.0 | 0.0 | 0.0 |
| 226.6 | E | 1.1 | 1.1 | 0.0 | 1.0 | 1.0 | 1.1 |
| 234.4 | A | 6.5 | 6.5 | 10.0 | 0.0 | 0.0 | 0.0 |
| 239.4 | A | 80.7 | 80.7 | 49.4 | 0.0 | 0.0 | 0.0 |
| 261.9 | E | 0.1 | 0.1 | 0.0 | 1.2 | 1.2 | 0.1 |
| 264.8 | A | 36.0 | 36.0 | 28.1 | 0.0 | 0.0 | 0.0 |
| 276.5 | E | 1.0 | 1.0 | 0.0 | 0.1 | 0.1 | 1.0 |
| 291.3 | A | 1.1 | 1.1 | 0.0 | 0.0 | 0.0 | 0.0 |
| 291.9 | E | 2.0 | 2.0 | 0.0 | 0.5 | 0.5 | 2.0 |
| 301.4 | A | 0.4 | 0.4 | 1.2 | 0.0 | 0.0 | 0.0 |
| 308.3 | E | 0.7 | 0.7 | 0.0 | 10.1 | 10.1 | 0.7 |
| 325.1 | A | 19.6 | 19.6 | 16.1 | 0.0 | 0.0 | 0.0 |
| 346.1 | A | 1.0 | 1.0 | 3.1 | 0.0 | 0.0 | 0.0 |
| 350.8 | E | 2.5 | 2.5 | 0.0 | 2.2 | 2.2 | 2.5 |
| 358.8 | A | 0.1 | 0.1 | 5.6 | 0.0 | 0.0 | 0.0 |
| 372.8 | E | 5.0 | 5.0 | 0.0 | 1.5 | 1.5 | 5.0 |
| 438.5 | E | 0.4 | 0.4 | 0.0 | 0.2 | 0.2 | 0.4 |
| 457.1 | E | 7.4 | 7.4 | 0.0 | 2.1 | 2.1 | 7.4 |
| 462.4 | A | 16.8 | 16.8 | 0.4 | 0.0 | 0.0 | 0.0 |
| 468.8 | E | 1.7 | 1.7 | 0.0 | 0.7 | 0.7 | 1.7 |
| 473.0 | A | 7.4 | 7.4 | 2.5 | 0.0 | 0.0 | 0.0 |
| 475.9 | A | 80.0 | 80.0 | 100.0 | 0.0 | 0.0 | 0.0 |
| 487.8 | E | 0.1 | 0.1 | 0.0 | 2.8 | 2.8 | 0.1 |
| 493.9 | A | 0.1 | 0.1 | 1.1 | 0.0 | 0.0 | 0.0 |
| 589.0 | E | 0.1 | 0.1 | 0.0 | 0.6 | 0.6 | 0.1 |
| 595.2 | E | 8.4 | 8.4 | 0.0 | 1.6 | 1.6 | 8.4 |
| 603.1 | A | 0.3 | 0.3 | 4.6 | 0.0 | 0.0 | 0.0 |
| 606.8 | A | 3.4 | 3.4 | 15.8 | 0.0 | 0.0 | 0.0 |
| 624.4 | E | 0.4 | 0.4 | 0.0 | 1.4 | 1.4 | 0.4 |
| 624.8 | A | 0.0 | 0.0 | 0.1 | 0.0 | 0.0 | 0.0 |
| 629.8 | E | 2.7 | 2.7 | 0.0 | 0.3 | 0.3 | 2.7 |
| 633.3 | A | 0.0 | 0.0 | 23.8 | 0.0 | 0.0 | 0.0 |
| 660.5 | A | 0.9 | 0.9 | 0.0 | 0.0 | 0.0 | 0.0 |
| 664.5 | E | 0.6 | 0.6 | 0.0 | 0.2 | 0.2 | 0.6 |
| 679.4 | E | 0.6 | 0.6 | 0.0 | 0.8 | 0.8 | 0.6 |
| 686.6 | A | 0.2 | 0.2 | 6.2 | 0.0 | 0.0 | 0.0 |
| 1055.7 | E | 1.7 | 1.7 | 0.0 | 3.2 | 3.2 | 1.7 |
| 1061.8 | E | 1.0 | 1.0 | 0.0 | 2.2 | 2.2 | 1.0 |
| 1062.6 | A | 0.0 | 0.0 | 0.0 | 0.0 | 0.0 | 0.0 |
| 1077.4 | A | 66.4 | 66.4 | 77.7 | 0.0 | 0.0 | 0.0 |
| 1089.8 | E | 9.6 | 9.6 | 0.0 | 30.2 | 30.2 | 9.6 |
| 1100.2 | E | 18.6 | 18.6 | 0.0 | 15.9 | 15.9 | 18.6 |
| 1113.3 | A | 29.5 | 29.5 | 13.8 | 0.0 | 0.0 | 0.0 |
| 1117.7 | E | 21.4 | 21.4 | 0.0 | 2.9 | 2.9 | 21.4 |
| 1126.6 | A | 21.3 | 21.3 | 1.3 | 0.0 | 0.0 | 0.0 |
| 1135.0 | E | 24.3 | 24.3 | 0.0 | 17.1 | 17.1 | 24.3 |
| 1140.6 | E | 18.6 | 18.6 | 0.0 | 62.2 | 62.2 | 18.6 |
| 1161.3 | E | 0.5 | 0.5 | 0.0 | 28.8 | 28.8 | 0.5 |
| 1162.3 | A | 9.4 | 9.4 | 10.8 | 0.0 | 0.0 | 0.0 |
| 1238.5 | A | 0.9 | 0.9 | 1.9 | 0.0 | 0.0 | 0.0 |
| 1272.3 | A | 7.3 | 7.3 | 12.5 | 0.0 | 0.0 | 0.0 |
| 1275.0 | A | 0.9 | 0.9 | 3.6 | 0.0 | 0.0 | 0.0 |

The polar modes' values are for transverse waves, and a geometry that makes a longitudinal or an oblique wave would shift them.

The Raman tensors are static ones, which hold for a laser well below the crystal's electronic transitions. The laser's 2.33 eV is 1.60 eV below the smallest calculated gap. A band gap doesn't give the energies of any transitions within the d shell of Cr, which can lie below it. One near the laser's energy could change the lines' strengths.

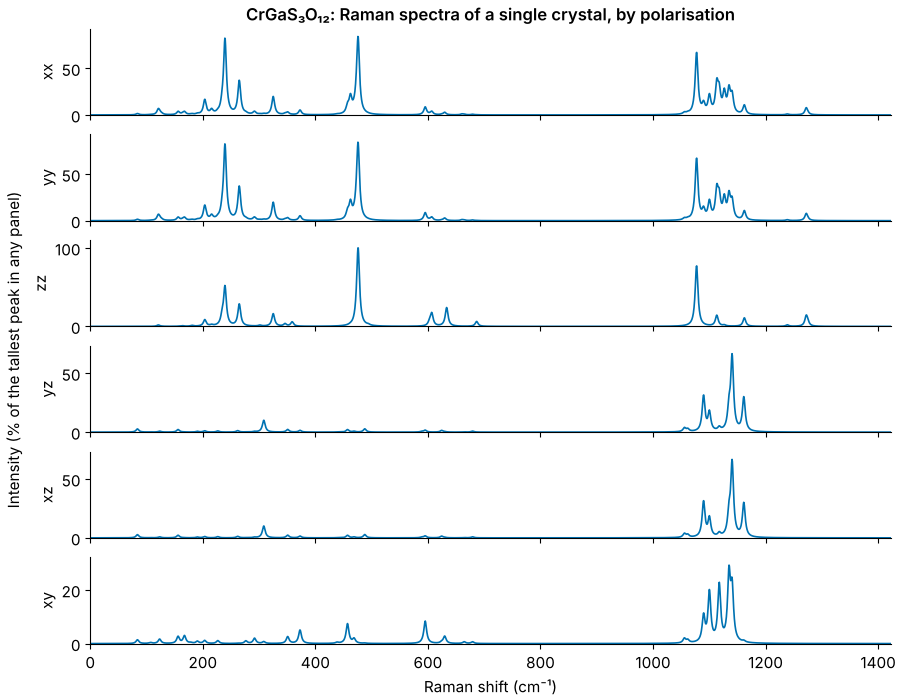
The Raman spectra of a single crystal of ordering F1-3 (R3) at 532 nm and 300 K, with resonance left out. Each panel's two letters are the Cartesian axes along which the incoming and the scattered light are polarised, and each has its own scale. Lines are drawn 6 cm⁻¹ wide.
